# Core-level photoemission: TlPd2Cl5, polymorph S1

The nominal charges in TlPd2Cl5 are Tl +1, Pd +2 and Cl -1.

A core electron's binding energy is the cost of taking it out, and has two parts. The first is the depth of its level in the ground state, which follows the electrostatic potential at the atom. The second is the energy that the other electrons gain as they screen the hole. The second's change between crystals can outweigh the first's, so both are calculated. What the hole adds to the depth is E(hole) − E(ground) + the level in that supercell + the images' correction, or in a metal less the Fermi level in place of that correction. Softer PAW files move the zero of all levels, so a supercell's level differs from that in the crystal's own cell.

The depths come from the crystal's own cell, in r²SCAN at a cutoff of 500 eV, on the structure that r²SCAN+rVV10 relaxed. They are repeated in LAK, a meta-GGA of another design, for an error bar. A level includes exchange and correlation, and feels the potential over its own shell, so its shifts differ from shell to shell, and from those of the electrostatic potential at the core. The holes are made one at a time in supercells, in the same functional at 450 eV with the atoms held, and with softer PAW files for the atoms that only screen. They are made on sites that are picked to differ in depth and in neighbours, and each other site takes the screening of the one that is most like it in both.

Every energy with a hole holds a constant of that atom's PAW file, so the sums below aren't binding energies, and only their differences between crystals or sites have meaning. Each crystal's energies are counted from its own valence top, or from its Fermi level if it has no gap. A spectrometer counts from the Fermi level, whose place in a gap depends on the sample, so a measurement would shift all of one insulator's lines together, and their spacings are the safer test. Spin–orbit partners, multiplets and satellites aren't calculated.

Polymorph S1 has the space group P-1 and 16 atoms in its cell.

For reference, PdCl2 and Tl2PdCl4 are relaxed in the same way and put through the same calculation. They made up the lowest mixture of competing phases at 0 K in the learned potential of the structure search. DFT may favour another mixture, so a sample that split could hold other phases, with other spectra.

## TlPd2Cl5, polymorph S1

Within 0.02 Å its space group is P-1, and its cell of 16 atoms has these vectors in Å, which fix x, y and z: a₁ = (6.4357, 0.0366, -0.0180); a₂ = (-0.7127, 6.7578, 0.0215); a₃ = (-0.8326, -2.9950, 8.7275). Each atom's number in VASP's tables for this cell (a supercell has its own), its site and its fractional coordinates are:

```
  1 Cl1   0.88783 0.83964 0.10111
  2 Cl2   0.80505 0.14902 0.43818
  3 Cl3   0.38842 0.02544 0.18313
  4 Cl4   0.70436 0.67323 0.47986
  5 Cl1   0.11217 0.16036 0.89889
  6 Cl4   0.29564 0.32677 0.52014
  7 Cl5   0.33140 0.54998 0.19723
  8 Cl5   0.66860 0.45002 0.80277
  9 Cl2   0.19495 0.85098 0.56182
 10 Cl3   0.61158 0.97456 0.81688
 11 Pd1   0.44560 0.14736 0.67024
 12 Pd1   0.55440 0.85264 0.32976
 13 Pd2   0.09296 0.08164 0.30812
 14 Pd2   0.90704 0.91836 0.69188
 15 Tl1   0.79946 0.37516 0.12959
 16 Tl1   0.20054 0.62484 0.87041
```

| Site | Atoms in the cell | Neighbours (within 1.2 times either atom's nearest, as they are or scaled by covalent radii, with no atom but hydrogen between; a cation among anions lists only those) |
| --- | --- | --- |
| Cl1 | 2 | 1 Pd at 2.30 Å; 2 Tl at 3.20–3.25 Å; 1 Tl at 3.67 Å |
| Cl2 | 2 | 2 Pd at 2.31–2.34 Å; 1 Tl at 3.64 Å |
| Cl3 | 2 | 2 Pd at 2.31–2.32 Å; 2 Tl at 3.33–3.55 Å |
| Cl4 | 2 | 2 Pd at 2.32 Å; 1 Tl at 3.40 Å |
| Cl5 | 2 | 1 Pd at 2.31 Å; 3 Tl at 3.27–3.44 Å |
| Pd1 | 2 | 4 Cl at 2.31–2.34 Å |
| Pd2 | 2 | 4 Cl at 2.30–2.32 Å |
| Tl1 | 2 | 10 Cl at 3.20–3.67 Å |

The ground state in r²SCAN, on a 4×4×3 mesh, where the highest filled level is at 1.6498 and the lowest empty one at 2.7540 eV. Its core levels, by atom, are:

```
       N       E                     dE             d eps       ncg     rms          rms(c)
DAV:   9    -0.265146977751E+03    0.31979E-05   -0.11465E-05  4576   0.299E-02
   1 F= -.26514698E+03 E0= -.26514698E+03  d E =-.591041E-96

the core state eigenenergies are
   1-  1s  -2775.6592  2s   -253.6563  2p   -192.5492
   2-  1s  -2776.6326  2s   -254.5902  2p   -193.4865
   3-  1s  -2776.7347  2s   -254.6916  2p   -193.5879
   4-  1s  -2776.5632  2s   -254.5213  2p   -193.4175
   5-  1s  -2775.6592  2s   -253.6563  2p   -192.5492
   6-  1s  -2776.5632  2s   -254.5213  2p   -193.4175
   7-  1s  -2775.5780  2s   -253.5650  2p   -192.4587
   8-  1s  -2775.5780  2s   -253.5650  2p   -192.4587
   9-  1s  -2776.6326  2s   -254.5902  2p   -193.4865
  10-  1s  -2776.7347  2s   -254.6916  2p   -193.5879
  11-  1s -24265.9343  2s  -3563.6838  2p  -3200.5863  3s   -650.5617  3p   -529.9505
       3d   -338.2982
  12-  1s -24265.9343  2s  -3563.6838  2p  -3200.5863  3s   -650.5617  3p   -529.9505
       3d   -338.2982
  13-  1s -24265.9959  2s  -3563.7465  2p  -3200.6490  3s   -650.6214  3p   -530.0102
       3d   -338.3582
  14-  1s -24265.9959  2s  -3563.7465  2p  -3200.6490  3s   -650.6214  3p   -530.0102
       3d   -338.3582
  15-  1s -85808.0197  2s -15316.3293  2p -13180.2514  3s  -3671.3344  3p  -3054.9158
       3d  -2418.4057  4s   -826.5150  4p   -623.3908  4d   -385.1239  4f   -121.3534
       5p    -74.9866
  16-  1s -85808.0197  2s -15316.3293  2p -13180.2514  3s  -3671.3344  3p  -3054.9158
       3d  -2418.4057  4s   -826.5150  4p   -623.3908  4d   -385.1239  4f   -121.3534
       5p    -74.9866
```

The ground state in LAK, on a 4×4×3 mesh, where the highest filled level is at 1.6991 and the lowest empty one at 2.9412 eV. Its core levels, by atom, are:

```
       N       E                     dE             d eps       ncg     rms          rms(c)
DAV:  11     0.206852673126E+03    0.17293E-05   -0.29397E-06  3024   0.148E-02
   1 F= 0.20685267E+03 E0= 0.20685267E+03  d E =-.560347E-16

the core state eigenenergies are
   1-  1s  -2780.3488  2s   -256.2105  2p   -194.9511
   2-  1s  -2781.2920  2s   -257.1283  2p   -195.8707
   3-  1s  -2781.3903  2s   -257.2227  2p   -195.9654
   4-  1s  -2781.2311  2s   -257.0630  2p   -195.8058
   5-  1s  -2780.3488  2s   -256.2105  2p   -194.9511
   6-  1s  -2781.2311  2s   -257.0630  2p   -195.8058
   7-  1s  -2780.2861  2s   -256.1328  2p   -194.8746
   8-  1s  -2780.2861  2s   -256.1328  2p   -194.8746
   9-  1s  -2781.2920  2s   -257.1283  2p   -195.8707
  10-  1s  -2781.3903  2s   -257.2227  2p   -195.9654
  11-  1s -24286.6095  2s  -3575.0324  2p  -3212.9468  3s   -655.1604  3p   -534.5265
       3d   -343.0407
  12-  1s -24286.6095  2s  -3575.0324  2p  -3212.9468  3s   -655.1604  3p   -534.5265
       3d   -343.0407
  13-  1s -24286.6844  2s  -3575.1093  2p  -3213.0239  3s   -655.2339  3p   -534.6000
       3d   -343.1146
  14-  1s -24286.6844  2s  -3575.1093  2p  -3213.0239  3s   -655.2339  3p   -534.6000
       3d   -343.1146
  15-  1s -85842.8273  2s -15338.5222  2p -13204.7740  3s  -3681.3479  3p  -3065.5384
       3d  -2430.3584  4s   -831.2541  4p   -628.0688  4d   -389.8733  4f   -125.5475
       5p    -76.3723
  16-  1s -85842.8273  2s -15338.5222  2p -13204.7740  3s  -3681.3479  3p  -3065.5384
       3d  -2430.3584  4s   -831.2541  4p   -628.0688  4d   -389.8733  4f   -125.5475
       5p    -76.3723
```

A level's depth is the highest filled level less its own energy:

| Site | Shell | Depth in r²SCAN (eV) | Depth in LAK (eV) |
| --- | --- | --- | --- |
| Cl1 | 2p | 194.199 | 196.650 |
| Cl2 | 2p | 195.136 | 197.570 |
| Cl3 | 2p | 195.238 | 197.664 |
| Cl4 | 2p | 195.067 | 197.505 |
| Cl5 | 2p | 194.108 | 196.574 |
| Pd1 | 3d | 339.948 | 344.740 |
| Pd2 | 3d | 340.008 | 344.814 |
| Tl1 | 4f | 123.003 | 127.247 |

Its holes are made in a supercell of 48 atoms, in which a hole's images lie at least 9.8 Å away. The electron leaves the cell, whose charge a uniform background cancels.

The charge's images are screened by the electrons' permittivity, which r²SCAN gives, for independent particles and at zero frequency, as:

```
  frequency dependent      REAL DIELECTRIC FUNCTION (independent particle, no local field effects) density-density
     E(ev)        X           Y           Z          XY          YZ          ZX
  --------------------------------------------------------------------------------------------------------------
    0.000000    6.759658    5.453543    6.292694    0.208458    0.310814    0.391778
```

With it, Ewald's sum for a point charge in this supercell gives 0.319 eV, which the images have taken off the hole's energy and is added back.

A hole in Cl3's 2p shell, on a 3×2×2 mesh. The settings with the hole are below, and then the last cycles without it and with it.

```
ENCUT = 450
LREAL = Auto
NBANDS = 182
ISMEAR = 0
SIGMA = 0.03
METAGGA = R2SCAN
ICORELEVEL = 2
CLNT = 1
CLN = 2
CLL = 1
CLZ = 1
NELECT = 348.0

       N       E                     dE             d eps       ncg     rms          rms(c)
DAV:   8    -0.814276464141E+03    0.66380E-04   -0.81596E-04  3744   0.745E-02    0.451E-02
DAV:   9    -0.814276472689E+03   -0.85479E-05   -0.86567E-05  1816   0.301E-02
   1 F= -.81427647E+03 E0= -.81427647E+03  d E =-.101831E-13
the core state eigenenergies are
   1-  1s  -2776.1514  2s   -254.1080  2p   -193.0043

       N       E                     dE             d eps       ncg     rms          rms(c)
DAV:  11    -0.902571129227E+03   -0.27086E-03   -0.28132E-03  3800   0.118E-01    0.141E-01
DAV:  12    -0.902571136812E+03   -0.75850E-05   -0.27921E-04  2912   0.542E-02
   1 F= -.90257114E+03 E0= -.90257114E+03  d E =-.140002E-15
```

VASP's list of core levels for the supercell without the hole has it at -193.0043 eV. So the hole adds (-902.571) − (-814.276) + (-193.004) + 0.319 = -280.980 eV to the level's depth.

A hole in Cl4's 2p shell, on a 3×2×2 mesh. The settings with the hole are below, and then the last cycles without it and with it.

```
ENCUT = 450
LREAL = Auto
NBANDS = 182
ISMEAR = 0
SIGMA = 0.03
METAGGA = R2SCAN
ICORELEVEL = 2
CLNT = 1
CLN = 2
CLL = 1
CLZ = 1
NELECT = 348.0

       N       E                     dE             d eps       ncg     rms          rms(c)
DAV:   8    -0.814276645179E+03    0.62669E-04   -0.85396E-04  3728   0.747E-02    0.454E-02
DAV:   9    -0.814276653021E+03   -0.78419E-05   -0.85525E-05  1808   0.303E-02
   1 F= -.81427665E+03 E0= -.81427665E+03  d E =-.662238E-13
the core state eigenenergies are
   1-  1s  -2775.9803  2s   -253.9386  2p   -192.8348

       N       E                     dE             d eps       ncg     rms          rms(c)
DAV:  13    -0.902701304224E+03   -0.10600E-03   -0.26064E-04  2736   0.399E-02    0.366E-02
DAV:  14    -0.902701321240E+03   -0.17015E-04   -0.36576E-05  1712   0.181E-02
   1 F= -.90270132E+03 E0= -.90270132E+03  d E =-.120161E-21
```

VASP's list of core levels for the supercell without the hole has it at -192.8348 eV. So the hole adds (-902.701) − (-814.277) + (-192.835) + 0.319 = -280.940 eV to the level's depth.

A hole in Cl5's 2p shell, on a 3×2×2 mesh. The settings with the hole are below, and then the last cycles without it and with it.

```
ENCUT = 450
LREAL = Auto
NBANDS = 182
ISMEAR = 0
SIGMA = 0.03
METAGGA = R2SCAN
ICORELEVEL = 2
CLNT = 1
CLN = 2
CLL = 1
CLZ = 1
NELECT = 348.0

       N       E                     dE             d eps       ncg     rms          rms(c)
DAV:   8    -0.814280591217E+03    0.71715E-04   -0.90294E-04  3736   0.774E-02    0.452E-02
DAV:   9    -0.814280600151E+03   -0.89341E-05   -0.88778E-05  1824   0.304E-02
   1 F= -.81428060E+03 E0= -.81428060E+03  d E =-.900560E-13
the core state eigenenergies are
   1-  1s  -2774.9911  2s   -252.9773  2p   -191.8710

       N       E                     dE             d eps       ncg     rms          rms(c)
DAV:  13    -0.903580889979E+03   -0.10300E-03   -0.37294E-04  2928   0.437E-02    0.486E-02
DAV:  14    -0.903580912433E+03   -0.22454E-04   -0.37852E-05  1832   0.210E-02
   1 F= -.90358091E+03 E0= -.90358091E+03  d E =-.547172E-18
```

VASP's list of core levels for the supercell without the hole has it at -191.8710 eV. So the hole adds (-903.581) − (-814.281) + (-191.871) + 0.319 = -280.852 eV to the level's depth.

A hole in Pd2's 3d shell, on a 3×2×2 mesh. The hole pulls an empty level down to the valence top or below it, and the gap, which is negative if an empty level of one spin lies under a filled one of the other, goes from 1.07 to 0.06 eV. Electrons flow into that level, and the charge may spread. The settings with the hole are below, and then the last cycles without it and with it.

```
ENCUT = 450
LREAL = Auto
NBANDS = 186
ISMEAR = 0
SIGMA = 0.03
NELECT = 356.0
METAGGA = R2SCAN
ICORELEVEL = 2
CLNT = 2
CLN = 3
CLL = 2
CLZ = 1

       N       E                     dE             d eps       ncg     rms          rms(c)
DAV:   9    -0.812809552226E+03    0.52080E-04   -0.71671E-04  3928   0.101E-01    0.120E-01
DAV:  10    -0.812809522082E+03    0.30144E-04   -0.11806E-04  1736   0.758E-02
   1 F= -.81280952E+03 E0= -.81280952E+03  d E =-.358067E-12
the core state eigenenergies are
  31-  1s -24265.3172  2s  -3563.0838  2p  -3199.9837  3s   -649.9918  3p   -529.3806
       3d   -337.7261

       N       E                     dE             d eps       ncg     rms          rms(c)
DAV:  18    -0.119851794769E+04    0.28849E-03   -0.16229E-03  4704   0.240E-01    0.102E-01
DAV:  19    -0.119851794609E+04    0.15946E-05   -0.34367E-04  3024   0.709E-02
   1 F= -.11985179E+04 E0= -.11985168E+04  d E =-.223722E-02
```

VASP's list of core levels for the supercell without the hole has it at -337.7261 eV. So the hole adds (-1198.517) − (-812.810) + (-337.726) + 0.319 = -723.114 eV to the level's depth.

A hole in Tl1's 4f shell, on a 3×2×2 mesh. The settings with the hole are below, and then the last cycles without it and with it.

```
ENCUT = 450
LREAL = Auto
NBANDS = 188
ISMEAR = 0
SIGMA = 0.03
NELECT = 360.0
METAGGA = R2SCAN
ICORELEVEL = 2
CLNT = 3
CLN = 4
CLL = 3
CLZ = 1

       N       E                     dE             d eps       ncg     rms          rms(c)
DAV:   7    -0.814116177311E+03   -0.48208E-04   -0.21017E-03  3744   0.166E-01    0.872E-02
DAV:   8    -0.814116167562E+03    0.97493E-05   -0.33394E-04  3200   0.625E-02
   1 F= -.81411617E+03 E0= -.81411617E+03  d E =-.185836E-42
the core state eigenenergies are
  43-  1s -85807.4409  2s -15315.7532  2p -13179.6752  3s  -3670.7622  3p  -3054.3437
       3d  -2417.8332  4s   -825.9488  4p   -622.8252  4d   -384.5588  4f   -120.7888
       5p    -74.4302

       N       E                     dE             d eps       ncg     rms          rms(c)
DAV:  12    -0.106153829695E+04   -0.77662E-04   -0.85619E-04  3928   0.697E-02    0.500E-02
DAV:  13    -0.106153829430E+04    0.26532E-05   -0.62624E-05  1772   0.297E-02
   1 F= -.10615383E+04 E0= -.10615383E+04  d E =-.511413E-33
```

VASP's list of core levels for the supercell without the hole has it at -120.7888 eV. So the hole adds (-1061.538) − (-814.116) + (-120.789) + 0.319 = -367.892 eV to the level's depth.

| Site | Depth (eV) | Hole taken from | What it adds (eV) | Sum (eV) |
| --- | --- | --- | --- | --- |
| Cl1 | 194.199 | Cl5 | -280.852 | -86.653 |
| Cl2 | 195.136 | Cl4 | -280.940 | -85.804 |
| Cl3 | 195.238 | Cl3 | -280.980 | -85.742 |
| Cl4 | 195.067 | Cl4 | -280.940 | -85.873 |
| Cl5 | 194.108 | Cl5 | -280.852 | -86.744 |
| Pd1 | 339.948 | Pd2 | -723.114 | -383.166 |
| Pd2 | 340.008 | Pd2 | -723.114 | -383.106 |
| Tl1 | 123.003 | Tl1 | -367.892 | -244.889 |

## PdCl2, a competing phase

Within 0.02 Å its space group is P21/c, and its cell of 6 atoms has these vectors in Å, which fix x, y and z: a₁ = (0.0000, -3.8362, 0.0000); a₂ = (-5.5138, 0.0000, 0.0070); a₃ = (1.9690, 0.0000, -6.1450). Each atom's number in VASP's tables for this cell (a supercell has its own), its site and its fractional coordinates are:

```
  1 Cl1   0.75812 0.24234 0.18519
  2 Cl1   0.25812 0.75766 0.31481
  3 Cl1   0.24188 0.75766 0.81481
  4 Cl1   0.74188 0.24234 0.68519
  5 Pd1   0.00000 0.50000 0.00000
  6 Pd1   0.50000 0.50000 0.50000
```

| Site | Atoms in the cell | Neighbours (within 1.2 times either atom's nearest, as they are or scaled by covalent radii, with no atom but hydrogen between; a cation among anions lists only those) |
| --- | --- | --- |
| Cl1 | 4 | 2 Pd at 2.31 Å |
| Pd1 | 2 | 4 Cl at 2.31 Å |

The ground state in r²SCAN, on a 6×5×4 mesh, where the highest filled level is at 2.3025 and the lowest empty one at 3.2275 eV. Its core levels, by atom, are:

```
       N       E                     dE             d eps       ncg     rms          rms(c)
DAV:   8    -0.710206005080E+02   -0.10941E-05   -0.10276E-06  2816   0.279E-02
   1 F= -.71020601E+02 E0= -.71020601E+02  d E =-.757317E-26

the core state eigenenergies are
   1-  1s  -2775.9049  2s   -253.8621  2p   -192.7584
   2-  1s  -2775.9049  2s   -253.8621  2p   -192.7584
   3-  1s  -2775.9049  2s   -253.8621  2p   -192.7584
   4-  1s  -2775.9049  2s   -253.8621  2p   -192.7584
   5-  1s -24265.3202  2s  -3563.0668  2p  -3199.9696  3s   -649.9423  3p   -529.3311
       3d   -337.6789
   6-  1s -24265.3202  2s  -3563.0668  2p  -3199.9696  3s   -649.9423  3p   -529.3311
       3d   -337.6789
```

The ground state in LAK, on a 6×5×4 mesh, where the highest filled level is at 2.3043 and the lowest empty one at 3.4340 eV. Its core levels, by atom, are:

```
       N       E                     dE             d eps       ncg     rms          rms(c)
DAV:   9     0.497299137319E+02   -0.10929E-05   -0.53073E-06  3792   0.173E-02
   1 F= 0.49729914E+02 E0= 0.49729914E+02  d E =-.307276E-17

the core state eigenenergies are
   1-  1s  -2780.5802  2s   -256.4107  2p   -195.1536
   2-  1s  -2780.5802  2s   -256.4107  2p   -195.1536
   3-  1s  -2780.5802  2s   -256.4107  2p   -195.1536
   4-  1s  -2780.5802  2s   -256.4107  2p   -195.1536
   5-  1s -24286.0200  2s  -3574.4417  2p  -3212.3564  3s   -654.5660  3p   -533.9321
       3d   -342.4466
   6-  1s -24286.0200  2s  -3574.4417  2p  -3212.3564  3s   -654.5660  3p   -533.9321
       3d   -342.4466
```

A level's depth is the highest filled level less its own energy:

| Site | Shell | Depth in r²SCAN (eV) | Depth in LAK (eV) |
| --- | --- | --- | --- |
| Cl1 | 2p | 195.061 | 197.458 |
| Pd1 | 3d | 339.981 | 344.751 |

Its holes are made in a supercell of 36 atoms, in which a hole's images lie at least 9.4 Å away. The electron leaves the cell, whose charge a uniform background cancels.

The charge's images are screened by the electrons' permittivity, which r²SCAN gives, for independent particles and at zero frequency, as:

```
  frequency dependent      REAL DIELECTRIC FUNCTION (independent particle, no local field effects) density-density
     E(ev)        X           Y           Z          XY          YZ          ZX
  --------------------------------------------------------------------------------------------------------------
    0.000000    5.934368    5.493443    8.489874    0.000000    0.000000   -0.993434
```

With it, Ewald's sum for a point charge in this supercell gives 0.346 eV, which the images have taken off the hole's energy and is added back.

A hole in Cl1's 2p shell, on a 3×3×2 mesh. The settings with the hole are below, and then the last cycles without it and with it.

```
ENCUT = 450
LREAL = Auto
NBANDS = 152
ISMEAR = 0
SIGMA = 0.03
METAGGA = R2SCAN
ICORELEVEL = 2
CLNT = 1
CLN = 2
CLL = 1
CLZ = 1
NELECT = 288.0

       N       E                     dE             d eps       ncg     rms          rms(c)
DAV:   6    -0.443947526449E+03    0.10471E-03   -0.92941E-04  3488   0.147E-01    0.701E-02
DAV:   7    -0.443947530587E+03   -0.41380E-05   -0.14799E-04  2504   0.461E-02
   1 F= -.44394753E+03 E0= -.44394753E+03  d E =-.653156E-17
the core state eigenenergies are
   1-  1s  -2775.3968  2s   -253.3540  2p   -192.2503

       N       E                     dE             d eps       ncg     rms          rms(c)
DAV:  12    -0.533027441230E+03   -0.42950E-04   -0.26678E-04  3248   0.490E-02    0.437E-02
DAV:  13    -0.533027464606E+03   -0.23376E-04   -0.57179E-05  1912   0.207E-02
   1 F= -.53302746E+03 E0= -.53302746E+03  d E =-.238888E-14
```

VASP's list of core levels for the supercell without the hole has it at -192.2503 eV. So the hole adds (-533.027) − (-443.948) + (-192.250) + 0.346 = -280.985 eV to the level's depth.

A hole in Pd1's 3d shell, on a 3×3×2 mesh. The hole pulls an empty level down to the valence top or below it, and the gap, which is negative if an empty level of one spin lies under a filled one of the other, goes from 0.83 to 0.08 eV. Electrons flow into that level, and the charge may spread. The settings with the hole are below, and then the last cycles without it and with it.

```
ENCUT = 450
LREAL = Auto
NBANDS = 156
ISMEAR = 0
SIGMA = 0.03
NELECT = 296.0
METAGGA = R2SCAN
ICORELEVEL = 2
CLNT = 2
CLN = 3
CLL = 2
CLZ = 1

       N       E                     dE             d eps       ncg     rms          rms(c)
DAV:   8    -0.442481446985E+03   -0.14146E-04   -0.11168E-03  4512   0.138E-01    0.617E-02
DAV:   9    -0.442481451301E+03   -0.43166E-05   -0.10486E-04  2152   0.504E-02
   1 F= -.44248145E+03 E0= -.44248145E+03  d E =-.953940E-21
the core state eigenenergies are
  25-  1s -24264.7243  2s  -3562.4865  2p  -3199.3867  3s   -649.3939  3p   -528.7827
       3d   -337.1281

       N       E                     dE             d eps       ncg     rms          rms(c)
DAV:  19    -0.828743774920E+03    0.75695E-04   -0.57870E-04  4504   0.113E-01    0.159E-01
DAV:  20    -0.828743777489E+03   -0.25688E-05   -0.32977E-04  3344   0.171E-01
   1 F= -.82874378E+03 E0= -.82874161E+03  d E =-.434424E-02
```

VASP's list of core levels for the supercell without the hole has it at -337.1281 eV. So the hole adds (-828.742) − (-442.481) + (-337.128) + 0.346 = -723.043 eV to the level's depth.

| Site | Depth (eV) | Hole taken from | What it adds (eV) | Sum (eV) |
| --- | --- | --- | --- | --- |
| Cl1 | 195.061 | Cl1 | -280.985 | -85.924 |
| Pd1 | 339.981 | Pd1 | -723.043 | -383.061 |

## Tl2PdCl4, a competing phase

Within 0.02 Å its space group is P4/mmm, and its cell of 7 atoms has these vectors in Å, which fix x, y and z: a₁ = (0.0000, 0.0000, 4.1454); a₂ = (7.0760, 0.0000, 0.0000); a₃ = (0.0000, 7.0760, 0.0000). Each atom's number in VASP's tables for this cell (a supercell has its own), its site and its fractional coordinates are:

```
  1 Cl1   0.00000 0.26870 0.26870
  2 Cl1   0.00000 0.73130 0.26870
  3 Cl1   0.00000 0.26870 0.73130
  4 Cl1   0.00000 0.73130 0.73130
  5 Pd1   0.00000 0.50000 0.50000
  6 Tl1   0.50000 0.00000 0.50000
  7 Tl1   0.50000 0.50000 0.00000
```

| Site | Atoms in the cell | Neighbours (within 1.2 times either atom's nearest, as they are or scaled by covalent radii, with no atom but hydrogen between; a cation among anions lists only those) |
| --- | --- | --- |
| Cl1 | 4 | 1 Pd at 2.31 Å; 4 Tl at 3.25 Å |
| Pd1 | 1 | 4 Cl at 2.31 Å |
| Tl1 | 2 | 8 Cl at 3.25 Å |

The ground state in r²SCAN, on a 6×4×4 mesh, where the highest filled level is at 0.4929 and the lowest empty one at 1.4760 eV. Its core levels, by atom, are:

```
       N       E                     dE             d eps       ncg     rms          rms(c)
DAV:  10    -0.158766262319E+03    0.72328E-06   -0.78747E-07  1506   0.165E-02
   1 F= -.15876626E+03 E0= -.15876626E+03  d E =-.835246E-37

the core state eigenenergies are
   1-  1s  -2777.2544  2s   -255.2488  2p   -194.1418
   2-  1s  -2777.2544  2s   -255.2488  2p   -194.1418
   3-  1s  -2777.2544  2s   -255.2488  2p   -194.1418
   4-  1s  -2777.2544  2s   -255.2488  2p   -194.1418
   5-  1s -24267.2926  2s  -3565.0463  2p  -3201.9490  3s   -651.9163  3p   -531.3051
       3d   -339.6538
   6-  1s -85809.2878  2s -15317.6006  2p -13181.5227  3s  -3672.6076  3p  -3056.1890
       3d  -2419.6788  4s   -827.7911  4p   -624.6673  4d   -386.4008  4f   -122.6306
       5p    -76.2704
   7-  1s -85809.2878  2s -15317.6006  2p -13181.5227  3s  -3672.6076  3p  -3056.1890
       3d  -2419.6788  4s   -827.7911  4p   -624.6673  4d   -386.4008  4f   -122.6306
       5p    -76.2704
```

The ground state in LAK, on a 6×4×4 mesh, where the highest filled level is at 0.4537 and the lowest empty one at 1.5726 eV. Its core levels, by atom, are:

```
       N       E                     dE             d eps       ncg     rms          rms(c)
DAV:  11     0.132099001250E+03   -0.62776E-06   -0.48847E-06  1963   0.118E-02
   1 F= 0.13209900E+03 E0= 0.13209900E+03  d E =-.425614E-12

the core state eigenenergies are
   1-  1s  -2781.9826  2s   -257.8386  2p   -196.5797
   2-  1s  -2781.9826  2s   -257.8386  2p   -196.5797
   3-  1s  -2781.9826  2s   -257.8386  2p   -196.5797
   4-  1s  -2781.9826  2s   -257.8386  2p   -196.5797
   5-  1s -24288.0467  2s  -3576.4757  2p  -3214.3906  3s   -656.5951  3p   -535.9612
       3d   -344.4763
   6-  1s -85844.1080  2s -15339.8063  2p -13206.0580  3s  -3682.6341  3p  -3066.8246
       3d  -2431.6444  4s   -832.5435  4p   -629.3587  4d   -391.1637  4f   -126.8382
       5p    -77.6707
   7-  1s -85844.1080  2s -15339.8063  2p -13206.0580  3s  -3682.6341  3p  -3066.8246
       3d  -2431.6444  4s   -832.5435  4p   -629.3587  4d   -391.1637  4f   -126.8382
       5p    -77.6707
```

A level's depth is the highest filled level less its own energy:

| Site | Shell | Depth in r²SCAN (eV) | Depth in LAK (eV) |
| --- | --- | --- | --- |
| Cl1 | 2p | 194.635 | 197.033 |
| Pd1 | 3d | 340.147 | 344.930 |
| Tl1 | 4f | 123.124 | 127.292 |

Its holes are made in a supercell of 28 atoms, in which a hole's images lie at least 10.0 Å away. The electron leaves the cell, whose charge a uniform background cancels.

The charge's images are screened by the electrons' permittivity, which r²SCAN gives, for independent particles and at zero frequency, as:

```
  frequency dependent      REAL DIELECTRIC FUNCTION (independent particle, no local field effects) density-density
     E(ev)        X           Y           Z          XY          YZ          ZX
  --------------------------------------------------------------------------------------------------------------
    0.000000    4.417931    4.417931    3.743625   -0.000000   -0.000000    0.000000
```

With it, Ewald's sum for a point charge in this supercell gives 0.528 eV, which the images have taken off the hole's energy and is added back.

A hole in Cl1's 2p shell, on a 3×3×3 mesh. The settings with the hole are below, and then the last cycles without it and with it.

```
ENCUT = 450
LREAL = Auto
NBANDS = 96
ISMEAR = 0
SIGMA = 0.03
METAGGA = R2SCAN
ICORELEVEL = 2
CLNT = 1
CLN = 2
CLL = 1
CLZ = 1
NELECT = 176.0

       N       E                     dE             d eps       ncg     rms          rms(c)
DAV:   6    -0.642443588793E+03    0.52586E-04   -0.57592E-04  1816   0.797E-02    0.478E-02
DAV:   7    -0.642443603531E+03   -0.14737E-04   -0.59545E-05   984   0.346E-02
   1 F= -.64244360E+03 E0= -.64244360E+03  d E =-.453494E-11
the core state eigenenergies are
   1-  1s  -2776.6657  2s   -254.6591  2p   -193.5522

       N       E                     dE             d eps       ncg     rms          rms(c)
DAV:  15    -0.729988605363E+03   -0.80894E-04   -0.69777E-05  1240   0.307E-02    0.132E-02
DAV:  16    -0.729988612758E+03   -0.73949E-05   -0.15389E-05   960   0.181E-02
   1 F= -.72998861E+03 E0= -.72998861E+03  d E =-.147851E-21
```

VASP's list of core levels for the supercell without the hole has it at -193.5522 eV. So the hole adds (-729.989) − (-642.444) + (-193.552) + 0.528 = -280.569 eV to the level's depth.

A hole in Pd1's 3d shell, on a 3×3×3 mesh. The hole pulls an empty level down to the valence top or below it, and the gap, which is negative if an empty level of one spin lies under a filled one of the other, goes from 1.03 to 0.05 eV. Electrons flow into that level, and the charge may spread. The settings with the hole are below, and then the last cycles without it and with it.

```
ENCUT = 450
LREAL = Auto
NBANDS = 100
ISMEAR = 0
SIGMA = 0.03
NELECT = 184.0
METAGGA = R2SCAN
ICORELEVEL = 2
CLNT = 2
CLN = 3
CLL = 2
CLZ = 1

       N       E                     dE             d eps       ncg     rms          rms(c)
DAV:   7    -0.640972222959E+03    0.76368E-04   -0.13522E-03  1840   0.261E-01    0.829E-02
DAV:   8    -0.640972236202E+03   -0.13243E-04   -0.25258E-04  1456   0.993E-02
   1 F= -.64097224E+03 E0= -.64097224E+03  d E =-.117483E-17
the core state eigenenergies are
  17-  1s -24266.6145  2s  -3564.3847  2p  -3201.2847  3s   -651.2876  3p   -530.6764
       3d   -339.0226

       N       E                     dE             d eps       ncg     rms          rms(c)
DAV:  32    -0.102505569672E+04   -0.19636E-04   -0.34910E-04  1760   0.910E-02    0.341E-01
DAV:  33    -0.102505570133E+04   -0.46021E-05   -0.44044E-05   880   0.840E-02
   1 F= -.10250557E+04 E0= -.10250503E+04  d E =-.107932E-01
```

VASP's list of core levels for the supercell without the hole has it at -339.0226 eV. So the hole adds (-1025.050) − (-640.972) + (-339.023) + 0.528 = -722.573 eV to the level's depth.

A hole in Tl1's 4f shell, on a 3×3×3 mesh. The settings with the hole are below, and then the last cycles without it and with it.

```
ENCUT = 450
LREAL = Auto
NBANDS = 102
ISMEAR = 0
SIGMA = 0.03
NELECT = 188.0
METAGGA = R2SCAN
ICORELEVEL = 2
CLNT = 3
CLN = 4
CLL = 3
CLZ = 1

       N       E                     dE             d eps       ncg     rms          rms(c)
DAV:   6    -0.642266746602E+03    0.83461E-04   -0.10486E-03  2324   0.105E-01    0.522E-02
DAV:   7    -0.642266761875E+03   -0.15273E-04   -0.95750E-05  1346   0.419E-02
   1 F= -.64226676E+03 E0= -.64226676E+03  d E =-.221409E-28
the core state eigenenergies are
  21-  1s -85808.7188  2s -15317.0344  2p -13180.9563  3s  -3672.0452  3p  -3055.6268
       3d  -2419.1161  4s   -827.2347  4p   -624.1115  4d   -385.8455  4f   -122.0759
       5p    -75.7239

       N       E                     dE             d eps       ncg     rms          rms(c)
DAV:  12    -0.888429473638E+03   -0.94760E-04   -0.19528E-04  1874   0.557E-02    0.241E-02
DAV:  13    -0.888429494912E+03   -0.21273E-04   -0.24389E-05   994   0.341E-02
   1 F= -.88842949E+03 E0= -.88842949E+03  d E =-.817335-114
```

VASP's list of core levels for the supercell without the hole has it at -122.0759 eV. So the hole adds (-888.429) − (-642.267) + (-122.076) + 0.528 = -367.711 eV to the level's depth.

| Site | Depth (eV) | Hole taken from | What it adds (eV) | Sum (eV) |
| --- | --- | --- | --- | --- |
| Cl1 | 194.635 | Cl1 | -280.569 | -85.935 |
| Pd1 | 340.147 | Pd1 | -722.573 | -382.426 |
| Tl1 | 123.124 | Tl1 | -367.711 | -244.587 |

## Shifts

The mean of Cl's sums in PdCl2, weighted by atoms, is -85.924 eV. So Cl1's line lies at -86.653 − (-85.924) = -0.73 eV from it. The column without the hole is the same difference of the depths alone, and the error bar is how much that changes in LAK.

| Element | Reference | Mean of its sums (eV) |
| --- | --- | --- |
| Cl | PdCl2 | -85.924 |
| Pd | PdCl2 | -383.061 |
| Tl | Tl2PdCl4 | -244.587 |

| Line | Phase | Site | Atoms | Reference | Shift (eV) | That shell's level, without the hole (eV) | Own hole |
| --- | --- | --- | --- | --- | --- | --- | --- |
| Cl 2p | S1 | Cl1 | 2 | PdCl2 | -0.73 ± 0.05 | -0.86 | no |
| Cl 2p | S1 | Cl2 | 2 | PdCl2 | +0.12 ± 0.04 | +0.08 | no |
| Cl 2p | S1 | Cl3 | 2 | PdCl2 | +0.18 ± 0.03 | +0.18 | yes |
| Cl 2p | S1 | Cl4 | 2 | PdCl2 | +0.05 ± 0.04 | +0.01 | yes |
| Cl 2p | S1 | Cl5 | 2 | PdCl2 | -0.82 ± 0.07 | -0.95 | yes |
| Cl 2p | Tl2PdCl4 | Cl1 | 4 | PdCl2 | -0.01 ± <0.01 | -0.43 | yes |
| Pd 3d | S1 | Pd1 | 2 | PdCl2 | -0.11 ± 0.05 | -0.03 | no |
| Pd 3d | S1 | Pd2 | 2 | PdCl2 | -0.05 ± 0.06 | +0.03 | yes |
| Pd 3d | Tl2PdCl4 | Pd1 | 1 | PdCl2 | +0.64 ± 0.20 | +0.17 | yes |
| Tl 4f | S1 | Tl1 | 2 | Tl2PdCl4 | -0.30 ± 0.08 | -0.12 | yes |

Where a hole closes the gap in one of two crystals that are compared, that crystal's correction for images is added to the ± of that line's shifts and spacings, and where it does in both, the difference between their corrections is.

The spacing of two elements' lines needs no valence top, and no correction for images while both holes stay compact, so its change from a competing phase is the surer mark. Its error bar is how much the same change, taken from the depths alone, differs in LAK.

| Lines | Phase | Competing phase | Difference of the mean sums (eV) | The same in the competing phase (eV) | Change (eV) |
| --- | --- | --- | --- | --- | --- |
| Pd 3d − Cl 2p | S1 | PdCl2 | -296.973 | -297.138 | +0.16 ± 0.04 |
| Pd 3d − Cl 2p | S1 | Tl2PdCl4 | -296.973 | -296.491 | -0.48 ± 0.24 |
| Tl 4f − Cl 2p | S1 | Tl2PdCl4 | -158.725 | -158.653 | -0.07 ± 0.03 |
| Tl 4f − Pd 3d | S1 | Tl2PdCl4 | 138.248 | 137.839 | +0.41 ± 0.27 |

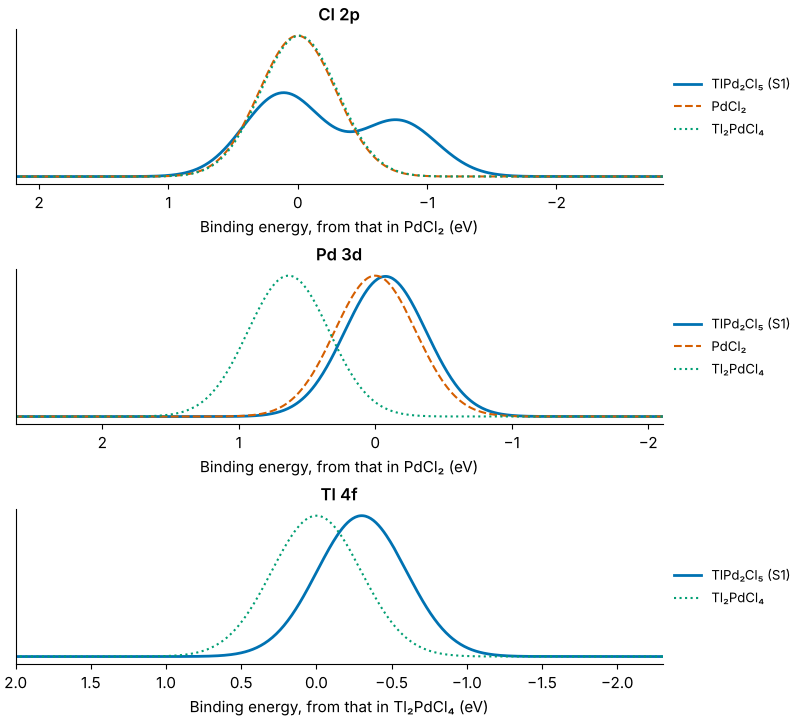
The core-level photoemission lines of TlPd2Cl5 (S1) and of its competing phases, with a core hole, in r²SCAN. Each crystal's energies are counted from its own valence top, or Fermi level if it has no gap, so unless both are metals, an offset between two crystals' lines includes the difference between those zeros. Each panel's zero is the mean line of the phase that its axis names. Lines are drawn 0.7 eV wide, without spin–orbit partners or satellites.

## Wall times

Each is the whole time from the start to the converged result. Like runs can differ several times over from one machine to another.

```
VASP, r²SCAN, core levels, TlPd2Cl5 (S1), 16 atoms, 500 eV, 4×4×3 k-points: 5.0 min on 16 virtual CPU cores (AMD EPYC)
VASP, LAK, core levels, TlPd2Cl5 (S1), 16 atoms, 500 eV, 4×4×3 k-points: 4.7 min on 16 virtual CPU cores (AMD EPYC)
VASP, r²SCAN, permittivity, TlPd2Cl5 (S1), 16 atoms, 450 eV, 5×5×4 k-points: 14.4 min on 16 virtual CPU cores (Intel(R) Xeon(R) Processor)
VASP, r²SCAN, ground state and a hole in Cl3's 2p, TlPd2Cl5 (S1), 48 atoms, 450 eV, 3×2×2 k-points: 7.8 min on 16 virtual CPU cores (AMD EPYC)
VASP, r²SCAN, ground state and a hole in Cl4's 2p, TlPd2Cl5 (S1), 48 atoms, 450 eV, 3×2×2 k-points: 8.9 min on 16 virtual CPU cores (Intel(R) Xeon(R) Processor @ 2.80GHz)
VASP, r²SCAN, ground state and a hole in Cl5's 2p, TlPd2Cl5 (S1), 48 atoms, 450 eV, 3×2×2 k-points: 7.5 min on 16 virtual CPU cores (Intel(R) Xeon(R) Processor)
VASP, r²SCAN, ground state and a hole in Pd2's 3d, TlPd2Cl5 (S1), 48 atoms, 450 eV, 3×2×2 k-points: 12.4 min on 16 virtual CPU cores (AMD EPYC)
VASP, r²SCAN, ground state and a hole in Tl1's 4f, TlPd2Cl5 (S1), 48 atoms, 450 eV, 3×2×2 k-points: 9.8 min on 16 virtual CPU cores (Intel(R) Xeon(R) Processor @ 2.80GHz)
VASP, r²SCAN, core levels, PdCl2, 6 atoms, 500 eV, 6×5×4 k-points: 0.57 min on 16 virtual CPU cores (AMD EPYC)
VASP, LAK, core levels, PdCl2, 6 atoms, 500 eV, 6×5×4 k-points: 0.63 min on 16 virtual CPU cores (Intel(R) Xeon(R) Processor)
VASP, r²SCAN, permittivity, PdCl2, 6 atoms, 450 eV, 9×6×6 k-points: 1.6 min on 16 virtual CPU cores (Intel(R) Xeon(R) Processor)
VASP, r²SCAN, ground state and a hole in Cl1's 2p, PdCl2, 36 atoms, 450 eV, 3×3×2 k-points: 2.4 min on 16 virtual CPU cores (AMD EPYC)
VASP, r²SCAN, ground state and a hole in Pd1's 3d, PdCl2, 36 atoms, 450 eV, 3×3×2 k-points: 9.3 min on 16 virtual CPU cores (AMD EPYC)
VASP, r²SCAN, core levels, Tl2PdCl4, 7 atoms, 500 eV, 6×4×4 k-points: 0.85 min on 16 virtual CPU cores (AMD EPYC)
VASP, LAK, core levels, Tl2PdCl4, 7 atoms, 500 eV, 6×4×4 k-points: 1.3 min on 16 virtual CPU cores (AMD EPYC)
VASP, r²SCAN, permittivity, Tl2PdCl4, 7 atoms, 450 eV, 8×5×5 k-points: 1.4 min on 16 virtual CPU cores (Intel(R) Xeon(R) Processor @ 2.80GHz)
VASP, r²SCAN, ground state and a hole in Cl1's 2p, Tl2PdCl4, 28 atoms, 450 eV, 3×3×3 k-points: 5.0 min on 16 virtual CPU cores (AMD EPYC)
VASP, r²SCAN, ground state and a hole in Pd1's 3d, Tl2PdCl4, 28 atoms, 450 eV, 3×3×3 k-points: 7.8 min on 16 virtual CPU cores (Intel(R) Xeon(R) Processor)
VASP, r²SCAN, ground state and a hole in Tl1's 4f, Tl2PdCl4, 28 atoms, 450 eV, 3×3×3 k-points: 4.3 min on 16 virtual CPU cores (AMD EPYC)
```
